# The electronic properties of each polymorph of MgTiH2N

The nominal charges in MgTiH2N are Mg +2, Ti +3, H -1 and N -3. A search with a learned interatomic potential found its low states, of which a few were chosen to stand for the rest. The states were relaxed in DFT (VASP 6.6.1, r²SCAN+rVV10, PAW, a cutoff of 600 eV, no spin-orbit coupling and no U), keeping their symmetry. They were picked by the potential's energies, as the lowest states of the close polymorphs and of some unlike ones, with samples of the orderings, so some low states are left out. The relaxations used a coarser k-mesh than the final energies and bands. Spins started parallel, so other magnetic orders weren't tried here. A structure is given by its space group, its conventional cell in Å and degrees, and one atom of each site, with its Wyckoff position and fractional coordinates. Wave vectors and meshes refer to the primitive cell that was calculated, which isn't always the one printed. An atom's neighbours are those within 1.2 times the distance of its nearest, with each distance scaled by the two atoms' covalent radii, and any within the sum of those radii.

The states, with their space group (at a looser tolerance than in the listed structures), their energy in meV per atom above the lowest in DFT and in the learned potential, their volume in Å³/atom, and their r²SCAN+rVV10 gap in eV:
S1 (an ordered state), Cc: 0.0, 0.0, 8.87, metal
S2 (an ordered state of polymorph S1), P63mc: +0.4, +0.1, 8.83, metal
F2-1 (one ordering of polymorph F2), R3m: +10.5, +7.2, 9.00, metal
S81 (an ordered state), P1: +11.1, +9.9, 9.55, metal
S94 (an ordered state), Pm: +13.1, +12.2, 9.54, metal
S220 (an ordered state), P3m1: +24.2, +22.7, 8.58, metal
S505 (an ordered state), P3m1: +39.5, +34.9, 9.17, metal
F1-SQS (a special quasirandom structure of polymorph S1), Cm: +108.9, +109.9, 9.14, metal, spin-polarised

The polymorphs in DFT, with the static energy of the lowest state calculated for each, in meV per atom above the lowest of all and then against the competing mixture:
S1: 0.0, +45.1
F2: +10.5, +55.7
S81: +11.1, +56.2
S94: +13.1, +58.3
S220: +24.2, +69.3
S505: +39.5, +84.6
Of the potential's leading polymorphs, S95 and F3 have no DFT result.
In static DFT MgTiH2N lies 45.1 meV/atom above MgH2 and TiN, which are DFT's lowest mixture of the solids that the potential put in a mixture at any temperature. With the potential's free energies shifted by DFT, the lowest polymorph with DFT and its free energy above the products in meV per atom are S1 at +53.5 at 100 K, S1 at +54.7 at 300 K, S1 at +56.6 at 450 K, S1 at +65.2 at 600 K and S1 at +155.5 at 900 K. On that basis, at 100, 300 and 450 K MgTiH2N is unstable, and would split into MgH2 and TiN; at 600 and 900 K it is unstable, and would split into Mg, TiN and H2 gas.

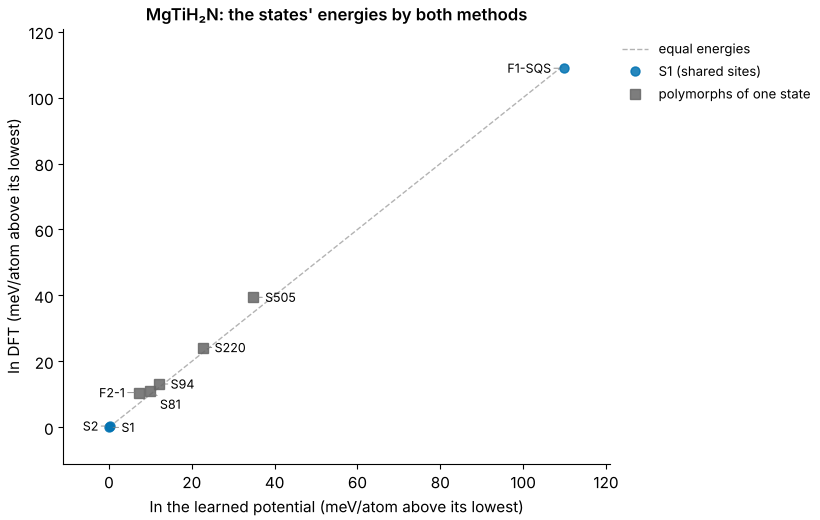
The static energies of the 8 states relaxed in r²SCAN+rVV10 against the learned potential's, by polymorph. Both put S1 lowest. After a common shift the two differ by 1.7 meV/atom, as a root mean square.

## Each polymorph's properties

The polymorphs' properties are for static structures, with no thermal expansion and no shift of the gap by vibrations.

Polymorph S1 at 100 K, from its state S1 alone, its lowest in free energy:
volume: 8.87 Å³/atom
share that is metallic: 1.00
r²SCAN+rVV10 gap: 0.000 eV
density of states at the Fermi level: 0.083 per eV and atom

Polymorph S1 at 200 K, from its state S1 alone, its lowest in free energy:
volume: 8.87 Å³/atom
share that is metallic: 1.00
r²SCAN+rVV10 gap: 0.000 eV
density of states at the Fermi level: 0.083 per eV and atom

Polymorph S1 at 300 K, from its state S1 alone, its lowest in free energy:
volume: 8.87 Å³/atom
share that is metallic: 1.00
r²SCAN+rVV10 gap: 0.000 eV
density of states at the Fermi level: 0.083 per eV and atom

Polymorph S1 at 450 K, from its state S1 alone, its lowest in free energy:
volume: 8.87 Å³/atom
share that is metallic: 1.00
r²SCAN+rVV10 gap: 0.000 eV
density of states at the Fermi level: 0.083 per eV and atom

Polymorph S1 at 600 K, from its state S1 alone, its lowest in free energy:
volume: 8.87 Å³/atom
share that is metallic: 1.00
r²SCAN+rVV10 gap: 0.000 eV
density of states at the Fermi level: 0.083 per eV and atom

Polymorph S1 at 750 K, from its state S2 alone, its lowest in free energy:
volume: 8.83 Å³/atom
share that is metallic: 1.00
r²SCAN+rVV10 gap: 0.000 eV
density of states at the Fermi level: 0.080 per eV and atom

Polymorph S1 at 900 K, from its state S2 alone, its lowest in free energy:
volume: 8.83 Å³/atom
share that is metallic: 1.00
r²SCAN+rVV10 gap: 0.000 eV
density of states at the Fermi level: 0.080 per eV and atom

Polymorph S1 at 1050 K, from its state S2 alone, its lowest in free energy:
volume: 8.83 Å³/atom
share that is metallic: 1.00
r²SCAN+rVV10 gap: 0.000 eV
density of states at the Fermi level: 0.080 per eV and atom

Polymorph S1 at 1200 K, from its state S2 alone, its lowest in free energy:
volume: 8.83 Å³/atom
share that is metallic: 1.00
r²SCAN+rVV10 gap: 0.000 eV
density of states at the Fermi level: 0.080 per eV and atom

Polymorph S1 at 1500 K, from its state S2 alone, its lowest in free energy:
volume: 8.83 Å³/atom
share that is metallic: 1.00
r²SCAN+rVV10 gap: 0.000 eV
density of states at the Fermi level: 0.080 per eV and atom

Polymorph S1 at 1800 K, from its state S2 alone, its lowest in free energy:
volume: 8.83 Å³/atom
share that is metallic: 1.00
r²SCAN+rVV10 gap: 0.000 eV
density of states at the Fermi level: 0.080 per eV and atom

Polymorph F2, from its one ordering with a weight in DFT, F2-1:
volume: 9.00 Å³/atom
share that is metallic: 1.00
r²SCAN+rVV10 gap: 0.000 eV
density of states at the Fermi level: 0.128 per eV and atom

Polymorph S81, which is taken as one ordered structure:
volume: 9.55 Å³/atom
share that is metallic: 1.00
r²SCAN+rVV10 gap: 0.000 eV
density of states at the Fermi level: 0.076 per eV and atom

Polymorph S94, which is taken as one ordered structure:
volume: 9.54 Å³/atom
share that is metallic: 1.00
r²SCAN+rVV10 gap: 0.000 eV
density of states at the Fermi level: 0.072 per eV and atom

Polymorph S220, which is taken as one ordered structure:
volume: 8.58 Å³/atom
share that is metallic: 1.00
r²SCAN+rVV10 gap: 0.000 eV
density of states at the Fermi level: 0.139 per eV and atom

Polymorph S505, which is taken as one ordered structure:
volume: 9.17 Å³/atom
share that is metallic: 1.00
r²SCAN+rVV10 gap: 0.000 eV
density of states at the Fermi level: 0.152 per eV and atom

The mean density of states of polymorph S1 at 300 K, per eV and atom, every 0.2 eV from -8 eV, with each ordering's valence top or Fermi level at 0:
0.16 0.15 0.16 0.11 0.25 0.30 0.33 0.27 0.35 0.49 0.29 0.32 0.52 0.65 0.76 0.47 0.30 0.33 0.27 0.28 0.28 0.28 0.38 0.47 0.58 0.26 0.13 0.06 0.03 0.04 0.04 0.11 0.17 0.14 0.19 0.12 0.05 0.09 0.04 0.07 0.09 0.09 0.15 0.46 0.23 0.38 0.36 0.47 0.60 0.76 0.66 0.62 0.48 0.58 0.32 0.25 0.32 0.24 0.26 0.54 0.51 0.38 0.43 0.60 0.30 0.35 0.26

The mean density of states of polymorph S1 at 900 K, per eV and atom, every 0.2 eV from -8 eV, with each ordering's valence top or Fermi level at 0:
0.16 0.12 0.14 0.15 0.23 0.33 0.29 0.25 0.34 0.48 0.29 0.39 0.51 0.61 0.75 0.55 0.32 0.25 0.27 0.27 0.26 0.27 0.30 0.52 0.63 0.26 0.12 0.09 0.02 0.03 0.05 0.11 0.15 0.24 0.12 0.11 0.07 0.05 0.07 0.05 0.08 0.10 0.15 0.48 0.24 0.34 0.39 0.46 0.59 0.79 0.67 0.59 0.47 0.57 0.31 0.28 0.30 0.26 0.24 0.56 0.50 0.36 0.47 0.60 0.31 0.32 0.29 0.20

The mean density of states of polymorph F2 at 300 K, per eV and atom, every 0.2 eV from -8 eV, with each ordering's valence top or Fermi level at 0:
0.13 0.10 0.16 0.12 0.22 0.30 0.27 0.27 0.33 0.47 0.32 0.37 0.46 0.55 0.65 0.60 0.41 0.36 0.30 0.28 0.27 0.26 0.31 0.45 0.61 0.37 0.14 0.09 0.05 0.08 0.07 0.11 0.12 0.13 0.10 0.09 0.09 0.08 0.12 0.08 0.14 0.14 0.14 0.30 0.25 0.35 0.38 0.47 0.56 0.62 0.68 0.65 0.54 0.52 0.32 0.36 0.34 0.33 0.27 0.49 0.51 0.41 0.39 0.43 0.42 0.38 0.34 0.26

The mean density of states of polymorph F2 at 900 K, per eV and atom, every 0.2 eV from -8 eV, with each ordering's valence top or Fermi level at 0:
0.13 0.10 0.16 0.12 0.22 0.30 0.27 0.27 0.33 0.47 0.32 0.37 0.46 0.55 0.65 0.60 0.41 0.36 0.30 0.28 0.27 0.26 0.31 0.45 0.61 0.37 0.14 0.09 0.05 0.08 0.07 0.11 0.12 0.13 0.10 0.09 0.09 0.08 0.12 0.08 0.14 0.14 0.14 0.30 0.25 0.35 0.38 0.47 0.56 0.62 0.68 0.65 0.54 0.52 0.32 0.36 0.34 0.33 0.27 0.49 0.51 0.41 0.39 0.43 0.42 0.38 0.34 0.26

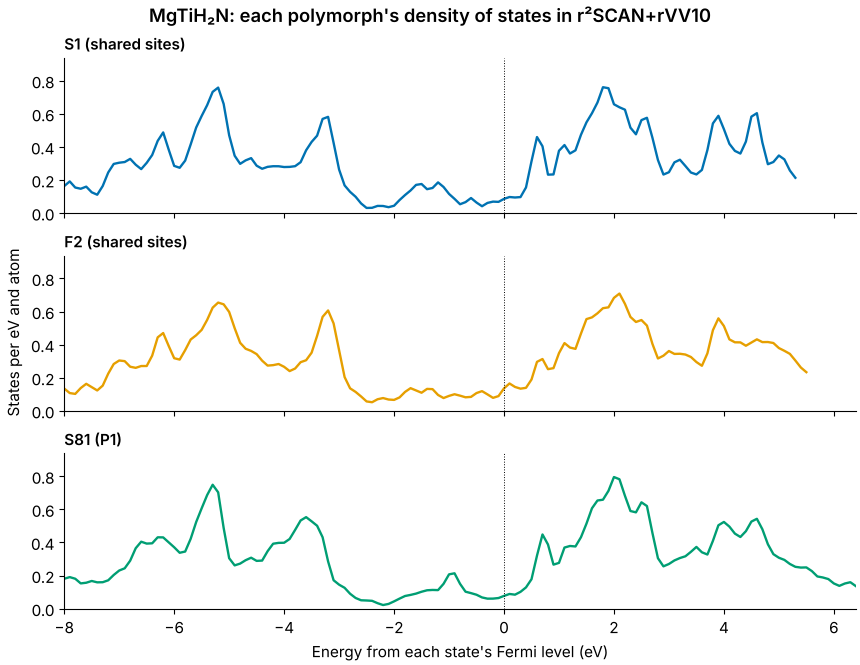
The density of states of S1, F2 and S81, the lowest 3 polymorphs in the potential at 300 K that have DFT. Each state's Fermi level is put at 0, and each is smeared by 0.1 eV.
